# The electronic structure of Sr2SnB12O21, state by state

The nominal charges in Sr2SnB12O21 are Sr +2, Sn +2, B +3 and O -2. A search with a learned interatomic potential found its low states, of which a few were chosen to stand for the rest. The states were relaxed in DFT (VASP 6.6.1, r²SCAN+rVV10, PAW, a cutoff of 600 eV, no spin-orbit coupling and no U), keeping their symmetry. They were picked by the potential's energies, as the lowest states of the close polymorphs and of some unlike ones, with samples of the orderings, so some low states are left out. The relaxations used a coarser k-mesh than the final energies and bands. A structure is given by its space group, its conventional cell in Å and degrees, and one atom of each site, with its Wyckoff position and fractional coordinates. Wave vectors and meshes refer to the primitive cell that was calculated, which isn't always the one printed. An atom's neighbours are those within 1.2 times the distance of its nearest, with each distance scaled by the two atoms' covalent radii, and any within the sum of those radii.

F1-1, one ordering of polymorph F1, has 36 atoms in the cell that was calculated.
Its relaxation, from the learned potential's structure, with the volume in Å³/atom, the pressure in GPa, the largest force in eV/Å and the energy in meV/atom above the last step's:
8.355 +1.71 0.154 +0.52
8.418 +0.02 0.012 0.00
Relaxed:
P1; a 6.128, b 6.178, c 8.630, α 78.5, β 71.4, γ 89.1
Sr 0.359 0.808 0.389
Sr 0.693 0.474 0.721
Sn 0.998 0.155 0.041
B 0.846 0.627 0.326
B 0.494 0.000 0.702
B 0.865 0.000 0.437
B 0.233 0.610 0.081
B 0.509 0.959 0.993
B 0.160 0.334 0.368
B 0.527 0.334 0.105
B 0.894 0.941 0.747
B 0.181 0.296 0.658
B 0.831 0.670 0.034
B 0.195 0.668 0.774
B 0.564 0.276 0.413
O 0.666 0.465 0.440
O 0.065 0.502 0.251
O 0.774 0.738 0.188
O 0.092 0.681 0.960
O 0.894 0.773 0.422
O 0.422 0.779 0.705
O 0.040 0.773 0.689
O 0.338 0.797 0.107
O 0.731 0.833 0.917
O 0.447 0.076 0.853
O 0.756 0.011 0.627
O 0.570 0.108 0.085
O 0.116 0.414 0.519
O 0.704 0.104 0.357
O 0.995 0.136 0.773
O 0.089 0.114 0.379
O 0.395 0.168 0.585
O 0.425 0.346 0.291
O 0.223 0.438 0.760
O 0.760 0.446 0.036
O 0.378 0.443 0.021
Sr has 10 O at 2.49–2.88 Å; Sn has 5 O at 2.30–2.71 Å (uncounted ones from 2.80); B has 4 O at 1.41–1.58 Å.
By those neighbours, the Sr polyhedra share edges and faces with one another and form chains; no two Sn share an anion; the B polyhedra share corners with one another and form a three-dimensional network. All the bonds between cations and anions together form a three-dimensional network.

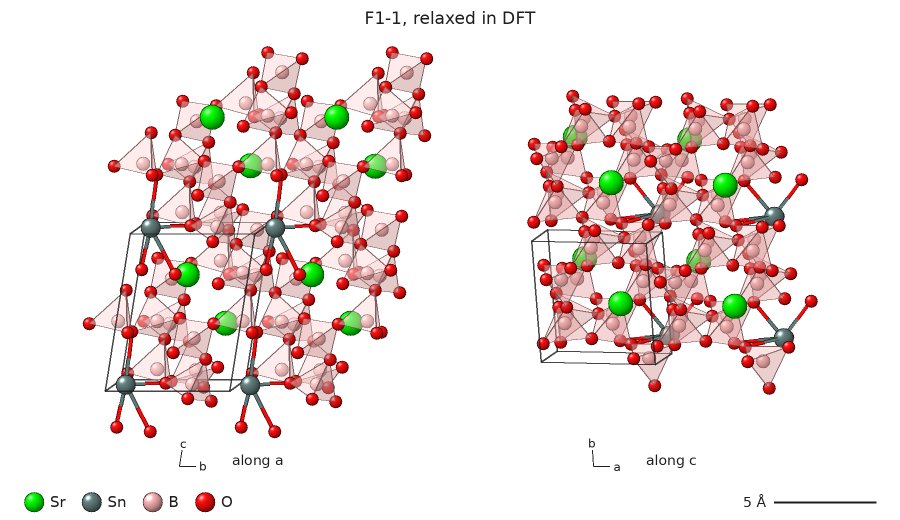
F1-1, relaxed in DFT, seen along a (left) and along c (right), with its conventional cell outlined. Polyhedra are drawn round B, and the bonds of Sr are left out.

Volume 8.42 Å³/atom. Energy 0.0 meV/atom above DFT's lowest, where the learned potential had 0.0 above its own lowest of these.
On the final k-mesh, 4×4×3, the largest force is 0.014 eV/Å.
The gap is 5.08 eV, and the smallest direct one 5.14 eV.
The valence top lies at k = (0.500, 0.500, 0.333) in the calculated cell's axes, and is 66% O p, 28% Sn s and 3% Sn p. Its inverse masses along x, y and z are 0.23, 0.19 and 0.05 per electron mass.
The conduction bottom lies at k = (0.000, 0.500, 0.333) in the calculated cell's axes, and is 71% Sn p, 16% O p and 7% O s. Its inverse masses along x, y and z are 0.71, 1.10 and 0.01 per electron mass.
The relaxation and the bands in r²SCAN+rVV10 took 907 s on 16 CPU cores (AMD EPYC).
In our DFT code, on that code's own k-mesh, r²SCAN without rVV10 gives a gap of 5.22 eV and the hybrid with 30.4% exact exchange 7.47 eV. That share is 1/ε∞, with ε∞ = 3.29 from r²SCAN's linear response for F1-SQS. Adding the shift gives 7.32 eV.
The bands nearest the valence top, in eV from it:
Γ: -1.60 -1.55 -1.52 -1.47 -1.39 -1.16 -1.07 -0.39 5.55 6.17 6.64 7.20 7.30 7.62 7.76 8.02
X: -1.66 -1.60 -1.57 -1.42 -1.34 -1.22 -0.99 -0.11 5.08 6.13 6.63 7.46 7.58 7.73 7.99 8.31
Y: -1.61 -1.54 -1.47 -1.36 -1.33 -1.29 -1.07 -0.02 5.39 6.08 6.30 7.36 7.78 8.06 8.14 8.33
Z: -1.69 -1.64 -1.56 -1.39 -1.35 -1.32 -0.98 -0.21 5.50 5.95 6.64 7.23 7.37 7.76 7.90 8.14
R_2: -1.60 -1.56 -1.39 -1.33 -1.28 -1.20 -1.04 0.01 5.29 5.91 6.37 7.55 7.75 8.25 8.41 8.48
T_2: -1.60 -1.39 -1.37 -1.30 -1.23 -1.19 -1.16 -0.05 5.32 6.02 6.26 7.49 7.75 8.03 8.23 8.35
U_2: -1.72 -1.66 -1.41 -1.39 -1.23 -1.12 -1.02 -0.05 5.08 5.92 6.59 7.58 7.63 7.83 7.91 8.44
V_2: -1.63 -1.44 -1.42 -1.30 -1.27 -1.18 -1.07 -0.02 5.34 5.93 6.43 7.59 7.72 8.22 8.36 8.42
0.2 of the way from Γ to X: -1.64 -1.56 -1.53 -1.43 -1.37 -1.16 -1.09 -0.36 5.50 6.16 6.64 7.23 7.33 7.63 7.81 8.01
0.4 of the way from Γ to X: -1.69 -1.59 -1.54 -1.43 -1.30 -1.16 -1.12 -0.28 5.38 6.15 6.63 7.31 7.42 7.62 7.95 8.02
0.6 of the way from Γ to X: -1.69 -1.60 -1.54 -1.44 -1.28 -1.19 -1.09 -0.20 5.24 6.13 6.63 7.42 7.51 7.61 7.97 8.18
0.8 of the way from Γ to X: -1.65 -1.63 -1.53 -1.41 -1.35 -1.20 -1.02 -0.14 5.12 6.13 6.63 7.47 7.55 7.69 7.99 8.29
0.2 of the way from Y to Γ: -1.60 -1.56 -1.46 -1.37 -1.33 -1.27 -1.07 -0.05 5.42 6.09 6.30 7.34 7.75 8.02 8.11 8.26
0.4 of the way from Y to Γ: -1.67 -1.55 -1.46 -1.40 -1.34 -1.23 -1.06 -0.12 5.49 6.12 6.32 7.31 7.64 7.95 8.04 8.11
0.6 of the way from Y to Γ: -1.65 -1.56 -1.49 -1.43 -1.35 -1.20 -1.06 -0.23 5.54 6.16 6.41 7.26 7.48 7.82 7.92 8.03
0.8 of the way from Y to Γ: -1.60 -1.57 -1.51 -1.46 -1.38 -1.17 -1.07 -0.34 5.55 6.17 6.57 7.22 7.35 7.68 7.80 8.02
0.2 of the way from Γ to Z: -1.61 -1.56 -1.52 -1.48 -1.39 -1.17 -1.06 -0.37 5.55 6.14 6.64 7.20 7.31 7.64 7.79 8.01
0.4 of the way from Γ to Z: -1.62 -1.58 -1.53 -1.49 -1.38 -1.19 -1.04 -0.33 5.54 6.08 6.64 7.21 7.33 7.69 7.87 7.98
0.6 of the way from Γ to Z: -1.64 -1.60 -1.53 -1.49 -1.37 -1.22 -1.01 -0.27 5.52 6.01 6.64 7.22 7.35 7.73 7.92 8.01
0.8 of the way from Γ to Z: -1.66 -1.64 -1.55 -1.43 -1.36 -1.28 -0.99 -0.23 5.51 5.97 6.64 7.22 7.36 7.75 7.91 8.10
0.2 of the way from R_2 to Γ: -1.60 -1.56 -1.40 -1.33 -1.27 -1.23 -1.06 -0.01 5.29 5.94 6.38 7.54 7.78 8.15 8.27 8.42
0.4 of the way from R_2 to Γ: -1.62 -1.52 -1.47 -1.38 -1.30 -1.21 -1.11 -0.06 5.31 6.01 6.41 7.51 7.78 7.90 8.08 8.31
0.6 of the way from R_2 to Γ: -1.64 -1.56 -1.54 -1.39 -1.29 -1.24 -1.12 -0.17 5.39 6.09 6.48 7.42 7.56 7.76 8.00 8.10
0.8 of the way from R_2 to Γ: -1.64 -1.56 -1.53 -1.40 -1.37 -1.19 -1.09 -0.31 5.50 6.15 6.59 7.27 7.37 7.69 7.84 8.01
0.2 of the way from Γ to T_2: -1.63 -1.58 -1.50 -1.45 -1.38 -1.20 -1.05 -0.35 5.55 6.15 6.58 7.22 7.34 7.68 7.83 8.03
0.4 of the way from Γ to T_2: -1.69 -1.56 -1.49 -1.41 -1.34 -1.25 -1.04 -0.24 5.52 6.10 6.45 7.28 7.47 7.81 7.99 8.08
0.6 of the way from Γ to T_2: -1.61 -1.52 -1.43 -1.38 -1.29 -1.26 -1.05 -0.14 5.45 6.05 6.33 7.37 7.62 7.92 8.07 8.24
0.8 of the way from Γ to T_2: -1.60 -1.43 -1.38 -1.34 -1.26 -1.22 -1.10 -0.07 5.36 6.03 6.27 7.45 7.72 7.99 8.18 8.33
0.2 of the way from U_2 to Γ: -1.71 -1.63 -1.40 -1.36 -1.27 -1.14 -1.04 -0.07 5.12 5.94 6.59 7.53 7.62 7.79 7.93 8.39
0.4 of the way from U_2 to Γ: -1.66 -1.60 -1.46 -1.35 -1.28 -1.17 -1.10 -0.13 5.23 5.99 6.59 7.44 7.55 7.73 7.95 8.22
0.6 of the way from U_2 to Γ: -1.67 -1.58 -1.54 -1.35 -1.30 -1.18 -1.12 -0.23 5.38 6.07 6.61 7.33 7.43 7.71 7.96 8.01
0.8 of the way from U_2 to Γ: -1.65 -1.56 -1.53 -1.43 -1.36 -1.16 -1.09 -0.34 5.50 6.14 6.63 7.24 7.34 7.67 7.80 8.01
0.2 of the way from Γ to V_2: -1.66 -1.59 -1.51 -1.44 -1.35 -1.17 -1.06 -0.32 5.52 6.15 6.55 7.23 7.39 7.69 7.87 8.04
0.4 of the way from Γ to V_2: -1.70 -1.59 -1.47 -1.42 -1.28 -1.18 -1.08 -0.18 5.44 6.08 6.42 7.33 7.60 7.79 8.08 8.13
0.6 of the way from Γ to V_2: -1.67 -1.59 -1.41 -1.34 -1.24 -1.17 -1.11 -0.08 5.38 5.98 6.38 7.47 7.76 7.96 8.17 8.33
0.8 of the way from Γ to V_2: -1.62 -1.53 -1.38 -1.32 -1.24 -1.18 -1.09 -0.04 5.35 5.93 6.41 7.56 7.74 8.21 8.25 8.41
The density of states per eV and atom, smeared by 0.1 eV, against the energy in eV from the valence top. An orbital's share counts only what lies in the atoms' spheres. Energies with no states are left out. Columns: total, B p, O p, Sr d, Sn p.
-8.0: 0.37 0.07 0.21 0.00 0.00
-7.8: 0.33 0.06 0.19 0.00 0.00
-7.6: 0.31 0.06 0.18 0.00 0.00
-7.4: 0.36 0.07 0.21 0.00 0.00
-7.2: 0.32 0.06 0.18 0.00 0.00
-7.0: 0.24 0.05 0.13 0.00 0.00
-6.8: 0.36 0.07 0.21 0.00 0.00
-6.6: 0.34 0.07 0.20 0.00 0.00
-6.4: 0.31 0.06 0.18 0.00 0.00
-6.2: 0.29 0.06 0.18 0.00 0.00
-6.0: 0.35 0.07 0.21 0.00 0.00
-5.8: 0.46 0.09 0.28 0.00 0.00
-5.6: 0.40 0.07 0.25 0.00 0.00
-5.4: 0.23 0.04 0.14 0.00 0.00
-5.2: 0.12 0.01 0.07 0.00 0.00
-5.0: 0.22 0.02 0.13 0.00 0.00
-4.8: 0.24 0.02 0.14 0.00 0.00
-4.6: 0.24 0.02 0.15 0.00 0.00
-4.4: 0.25 0.02 0.16 0.00 0.00
-4.2: 0.31 0.02 0.20 0.00 0.00
-4.0: 0.44 0.02 0.28 0.00 0.00
-3.8: 0.40 0.02 0.26 0.00 0.00
-3.6: 0.36 0.02 0.24 0.00 0.00
-3.4: 0.41 0.02 0.27 0.00 0.00
-3.2: 0.41 0.02 0.28 0.00 0.00
-3.0: 0.44 0.02 0.30 0.00 0.00
-2.8: 0.53 0.02 0.37 0.00 0.00
-2.6: 0.70 0.02 0.50 0.00 0.00
-2.4: 0.76 0.02 0.55 0.00 0.00
-2.2: 0.71 0.02 0.53 0.00 0.00
-2.0: 0.68 0.02 0.51 0.00 0.00
-1.8: 0.59 0.01 0.45 0.00 0.00
-1.6: 0.60 0.01 0.46 0.00 0.00
-1.4: 0.61 0.01 0.48 0.00 0.00
-1.2: 0.54 0.01 0.42 0.00 0.00
-1.0: 0.20 0.00 0.16 0.00 0.00
-0.8: 0.01 0.00 0.01 0.00 0.00
-0.4: 0.01 0.00 0.01 0.00 0.00
-0.2: 0.12 0.00 0.06 0.00 0.00
0.0: 0.13 0.00 0.07 0.00 0.00
0.2: 0.01 0.00 0.00 0.00 0.00
5.0: 0.01 0.00 0.00 0.00 0.01
5.2: 0.09 0.00 0.01 0.00 0.04
5.4: 0.14 0.00 0.02 0.00 0.07
5.6: 0.03 0.00 0.00 0.00 0.02
5.8: 0.04 0.00 0.01 0.00 0.02
6.0: 0.19 0.00 0.02 0.00 0.07
6.2: 0.09 0.00 0.01 0.00 0.04
6.4: 0.14 0.00 0.02 0.00 0.07
6.6: 0.08 0.00 0.01 0.00 0.04
6.8: 0.01 0.00 0.00 0.00 0.01
7.2: 0.05 0.00 0.00 0.03 0.00
7.4: 0.19 0.01 0.01 0.10 0.00
7.6: 0.23 0.01 0.01 0.12 0.00
7.8: 0.26 0.01 0.02 0.13 0.00
8.0: 0.26 0.01 0.02 0.13 0.00
8.2: 0.27 0.01 0.02 0.12 0.00
8.4: 0.30 0.01 0.02 0.15 0.00
8.6: 0.17 0.01 0.01 0.08 0.00
8.8: 0.30 0.02 0.02 0.14 0.00
9.0: 0.41 0.03 0.02 0.19 0.00
9.2: 0.37 0.03 0.02 0.17 0.00
9.4: 0.21 0.03 0.02 0.05 0.00
9.6: 0.38 0.08 0.03 0.05 0.00
9.8: 0.51 0.12 0.05 0.06 0.00
10.0: 0.47 0.11 0.05 0.06 0.00
10.2: 0.29 0.07 0.03 0.04 0.00
10.4: 0.25 0.05 0.03 0.02 0.00
10.6: 0.29 0.06 0.04 0.02 0.00
10.8: 0.33 0.07 0.04 0.02 0.00
11.0: 0.33 0.08 0.04 0.02 0.00
11.2: 0.29 0.07 0.04 0.02 0.00
11.4: 0.35 0.09 0.04 0.02 0.00
11.6: 0.40 0.11 0.05 0.02 0.00
11.8: 0.41 0.11 0.05 0.02 0.00
12.0: 0.43 0.12 0.06 0.02 0.00
12.2: 0.44 0.12 0.06 0.02 0.00
12.4: 0.41 0.11 0.06 0.01 0.00
12.6: 0.38 0.09 0.06 0.01 0.00
12.8: 0.40 0.09 0.06 0.01 0.00
13.0: 0.40 0.09 0.07 0.01 0.00
13.2: 0.37 0.08 0.06 0.01 0.00
13.4: 0.43 0.10 0.08 0.01 0.00
13.6: 0.40 0.09 0.07 0.01 0.00
13.8: 0.37 0.08 0.06 0.01 0.00
14.0: 0.40 0.09 0.07 0.01 0.00

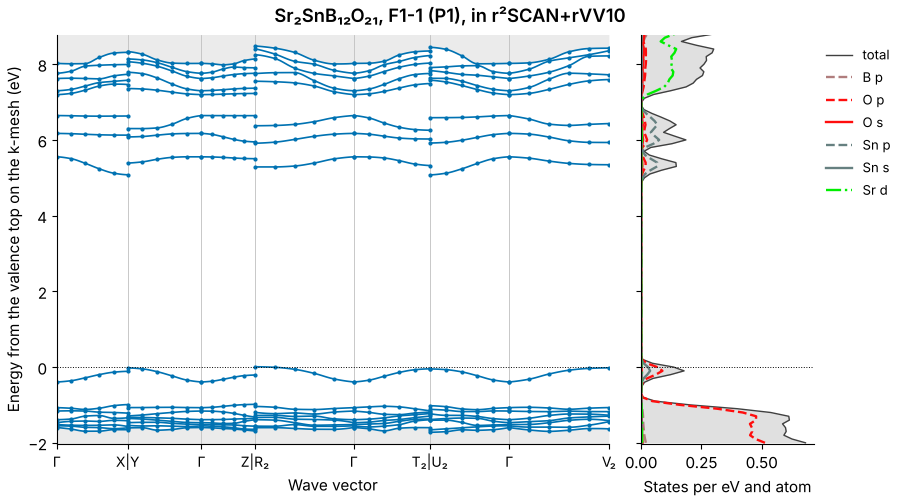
Bands and density of states of F1-1, in its cell of 36 atoms. The gap is 5.08 eV and indirect. The valence top lies at k = (0.50, 0.50, 0.33) in the calculated cell's axes with most weight on O p, and the conduction bottom at k = (0.00, 0.50, 0.33) in the calculated cell's axes with most on Sn p. Dots are calculated levels and lines join them in order of energy; only 16 bands round the valence top were kept, and any others lie in the grey areas.

F1-SQS, a special quasirandom structure of polymorph F1, has 36 atoms in the cell that was calculated.
Its relaxation, from the learned potential's structure, with the volume in Å³/atom, the pressure in GPa, the largest force in eV/Å and the energy in meV/atom above the last step's:
8.355 +1.72 0.156 +0.51
8.418 +0.03 0.012 0.00
Relaxed:
P1; a 6.128, b 6.178, c 8.630, α 78.5, β 71.4, γ 89.1
Sr 0.027 0.141 0.055
Sr 0.693 0.475 0.722
Sn 0.333 0.822 0.374
B 0.843 0.626 0.327
B 0.494 0.001 0.702
B 0.861 0.000 0.439
B 0.227 0.607 0.081
B 0.514 0.962 0.992
B 0.165 0.336 0.368
B 0.529 0.335 0.108
B 0.898 0.943 0.747
B 0.180 0.294 0.660
B 0.828 0.666 0.036
B 0.198 0.667 0.771
B 0.566 0.277 0.415
O 0.672 0.463 0.441
O 0.065 0.500 0.251
O 0.781 0.742 0.187
O 0.089 0.678 0.961
O 0.904 0.775 0.419
O 0.422 0.781 0.713
O 0.038 0.771 0.691
O 0.328 0.802 0.107
O 0.729 0.835 0.919
O 0.450 0.081 0.853
O 0.759 0.013 0.625
O 0.556 0.105 0.094
O 0.108 0.405 0.522
O 0.712 0.110 0.354
O 0.000 0.132 0.774
O 0.094 0.112 0.370
O 0.398 0.169 0.585
O 0.425 0.348 0.294
O 0.228 0.440 0.756
O 0.756 0.446 0.039
O 0.374 0.440 0.023
Sr has 10 O at 2.49–2.88 Å; Sn has 5 O at 2.30–2.71 Å (uncounted ones from 2.80); B has 4 O at 1.41–1.58 Å.
By those neighbours, the Sr polyhedra share edges and faces with one another and form chains; no two Sn share an anion; the B polyhedra share corners with one another and form a three-dimensional network. All the bonds between cations and anions together form a three-dimensional network.

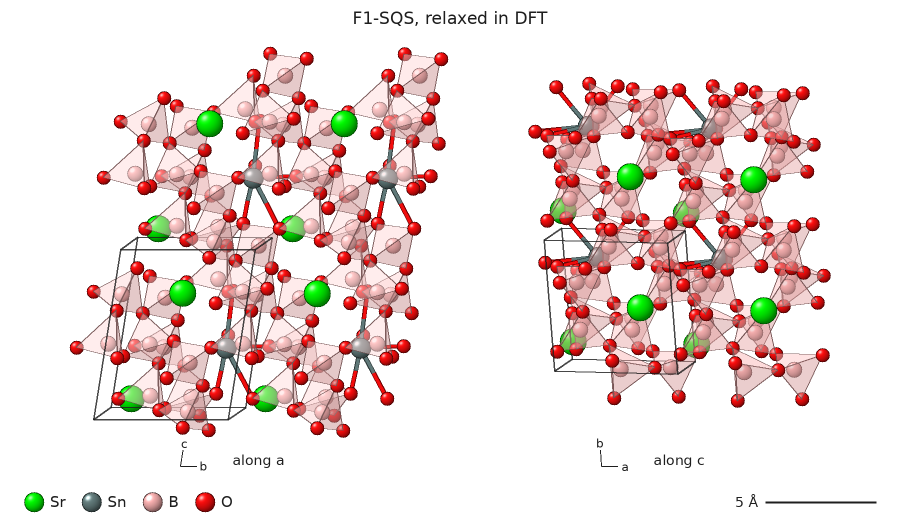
F1-SQS, relaxed in DFT, seen along a (left) and along c (right), with its conventional cell outlined. Polyhedra are drawn round B, and the bonds of Sr are left out.

Volume 8.42 Å³/atom. Energy 0.0 meV/atom above DFT's lowest, where the learned potential had 0.0 above its own lowest of these.
On the final k-mesh, 4×4×3, the largest force is 0.012 eV/Å.
The gap is 5.07 eV, and the smallest direct one 5.14 eV.
The valence top lies at k = (0.500, 0.500, 0.333) in the calculated cell's axes, and is 66% O p, 28% Sn s and 3% Sn p. Its inverse masses along x, y and z are 0.24, 0.19 and 0.05 per electron mass.
The conduction bottom lies at k = (0.000, 0.500, 0.333) in the calculated cell's axes, and is 71% Sn p, 16% O p and 7% O s. Its inverse masses along x, y and z are 0.71, 1.10 and 0.01 per electron mass.
The relaxation and the bands in r²SCAN+rVV10 took 1081 s on 16 CPU cores (AMD EPYC).
In our DFT code, on that code's own k-mesh, r²SCAN without rVV10 gives a gap of 5.22 eV and the hybrid with 30.4% exact exchange 7.47 eV. That share is 1/ε∞, with ε∞ = 3.29 from r²SCAN's linear response for this state. Adding the shift gives 7.32 eV.
The density of states per eV and atom, smeared by 0.1 eV, against the energy in eV from the valence top. An orbital's share counts only what lies in the atoms' spheres. Energies with no states are left out. Columns: total, B p, O p, Sr d, Sn p.
-8.0: 0.37 0.07 0.21 0.00 0.00
-7.8: 0.33 0.06 0.19 0.00 0.00
-7.6: 0.31 0.06 0.18 0.00 0.00
-7.4: 0.36 0.07 0.21 0.00 0.00
-7.2: 0.32 0.06 0.18 0.00 0.00
-7.0: 0.24 0.05 0.13 0.00 0.00
-6.8: 0.36 0.07 0.21 0.00 0.00
-6.6: 0.34 0.07 0.20 0.00 0.00
-6.4: 0.31 0.06 0.18 0.00 0.00
-6.2: 0.30 0.06 0.18 0.00 0.00
-6.0: 0.35 0.07 0.21 0.00 0.00
-5.8: 0.46 0.09 0.28 0.00 0.00
-5.6: 0.40 0.07 0.25 0.00 0.00
-5.4: 0.23 0.04 0.14 0.00 0.00
-5.2: 0.12 0.01 0.07 0.00 0.00
-5.0: 0.22 0.02 0.13 0.00 0.00
-4.8: 0.24 0.02 0.14 0.00 0.00
-4.6: 0.24 0.02 0.15 0.00 0.00
-4.4: 0.25 0.02 0.16 0.00 0.00
-4.2: 0.31 0.02 0.20 0.00 0.00
-4.0: 0.44 0.02 0.28 0.00 0.00
-3.8: 0.40 0.02 0.26 0.00 0.00
-3.6: 0.36 0.02 0.24 0.00 0.00
-3.4: 0.41 0.02 0.27 0.00 0.00
-3.2: 0.41 0.02 0.28 0.00 0.00
-3.0: 0.44 0.02 0.30 0.00 0.00
-2.8: 0.53 0.02 0.37 0.00 0.00
-2.6: 0.70 0.02 0.50 0.00 0.00
-2.4: 0.76 0.02 0.55 0.00 0.00
-2.2: 0.71 0.02 0.53 0.00 0.00
-2.0: 0.68 0.02 0.51 0.00 0.00
-1.8: 0.59 0.01 0.45 0.00 0.00
-1.6: 0.60 0.01 0.46 0.00 0.00
-1.4: 0.61 0.01 0.48 0.00 0.00
-1.2: 0.54 0.01 0.42 0.00 0.00
-1.0: 0.21 0.00 0.16 0.00 0.00
-0.8: 0.01 0.00 0.01 0.00 0.00
-0.4: 0.01 0.00 0.01 0.00 0.00
-0.2: 0.12 0.00 0.06 0.00 0.00
0.0: 0.13 0.00 0.07 0.00 0.00
0.2: 0.01 0.00 0.00 0.00 0.00
5.0: 0.01 0.00 0.00 0.00 0.01
5.2: 0.09 0.00 0.01 0.00 0.04
5.4: 0.14 0.00 0.02 0.00 0.07
5.6: 0.03 0.00 0.00 0.00 0.02
5.8: 0.04 0.00 0.01 0.00 0.02
6.0: 0.19 0.00 0.02 0.00 0.07
6.2: 0.09 0.00 0.01 0.00 0.04
6.4: 0.15 0.00 0.02 0.00 0.07
6.6: 0.08 0.00 0.01 0.00 0.04
6.8: 0.01 0.00 0.00 0.00 0.00
7.2: 0.05 0.00 0.00 0.03 0.00
7.4: 0.19 0.01 0.01 0.10 0.00
7.6: 0.23 0.01 0.01 0.12 0.00
7.8: 0.26 0.01 0.02 0.13 0.00
8.0: 0.26 0.01 0.02 0.13 0.00
8.2: 0.27 0.01 0.02 0.12 0.00
8.4: 0.30 0.01 0.02 0.15 0.00
8.6: 0.17 0.01 0.01 0.08 0.00
8.8: 0.30 0.02 0.02 0.14 0.00
9.0: 0.41 0.03 0.02 0.19 0.00
9.2: 0.37 0.03 0.02 0.17 0.00
9.4: 0.21 0.03 0.02 0.05 0.00
9.6: 0.37 0.08 0.03 0.05 0.00
9.8: 0.51 0.12 0.05 0.06 0.00
10.0: 0.47 0.11 0.05 0.06 0.00
10.2: 0.30 0.07 0.03 0.04 0.00
10.4: 0.25 0.05 0.03 0.02 0.00
10.6: 0.29 0.06 0.04 0.02 0.00
10.8: 0.33 0.07 0.04 0.02 0.00
11.0: 0.33 0.08 0.04 0.02 0.00
11.2: 0.29 0.07 0.04 0.02 0.00
11.4: 0.35 0.09 0.04 0.02 0.00
11.6: 0.40 0.11 0.05 0.02 0.00
11.8: 0.41 0.11 0.05 0.02 0.00
12.0: 0.43 0.12 0.06 0.02 0.00
12.2: 0.43 0.12 0.06 0.02 0.00
12.4: 0.40 0.10 0.06 0.01 0.00
12.6: 0.36 0.09 0.05 0.01 0.00
12.8: 0.34 0.08 0.06 0.01 0.00
13.0: 0.34 0.08 0.06 0.01 0.00

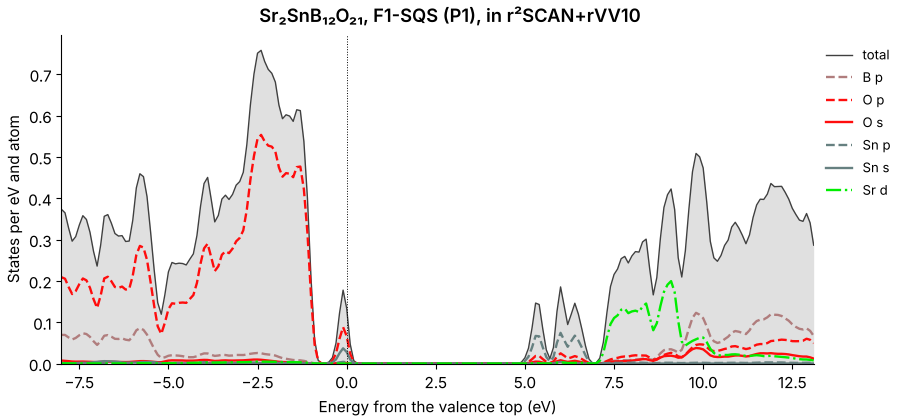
Density of states of F1-SQS, smeared by 0.1 eV. The gap on the k-mesh is 5.07 eV. The valence top has most weight on O p, and the conduction bottom on Sn p. No bands along a path were calculated for this cell of 36 atoms.

S132, an ordered state, has 36 atoms in the cell that was calculated.
Its relaxation, from the learned potential's structure, with the volume in Å³/atom, the pressure in GPa, the largest force in eV/Å and the energy in meV/atom above the last step's:
8.644 +1.62 0.203 +0.60
8.688 -0.05 0.033 0.00
Relaxed:
P1; a 6.025, b 6.245, c 8.933, α 81.7, β 70.3, γ 90.0
Sr 0.421 0.663 0.336
Sr 0.744 0.336 0.663
Sn 0.161 0.001 0.000
B 0.317 0.221 0.532
B 0.180 0.445 0.799
B 0.734 0.163 0.329
B 0.095 0.168 0.337
B 0.980 0.553 0.200
B 0.848 0.778 0.468
B 0.401 0.499 0.001
B 0.771 0.498 0.998
B 0.654 0.886 0.864
B 0.519 0.112 0.136
B 0.062 0.834 0.669
B 0.429 0.832 0.665
O 0.157 0.285 0.442
O 0.599 0.715 0.562
O 0.268 0.338 0.663
O 0.564 0.282 0.431
O 0.999 0.715 0.565
O 0.292 0.977 0.577
O 0.540 0.354 0.089
O 0.828 0.610 0.106
O 0.268 0.049 0.235
O 0.914 0.661 0.336
O 0.233 0.617 0.107
O 0.670 0.044 0.226
O 0.963 0.308 0.244
O 0.205 0.690 0.756
O 0.499 0.950 0.767
O 0.933 0.386 0.887
O 0.551 0.999 0.000
O 0.894 0.954 0.771
O 0.332 0.382 0.899
O 0.626 0.644 0.910
O 0.869 0.022 0.423
Sr has 13 O at 2.64–3.16 Å (uncounted ones from 3.26); Sn has 5 O at 2.35–2.54 Å; B has 4 O at 1.40–1.56 Å.
By those neighbours, the Sr polyhedra share corners and faces with one another and form chains; no two Sn share an anion; the B polyhedra share corners and edges with one another and form a three-dimensional network. All the bonds between cations and anions together form a three-dimensional network.

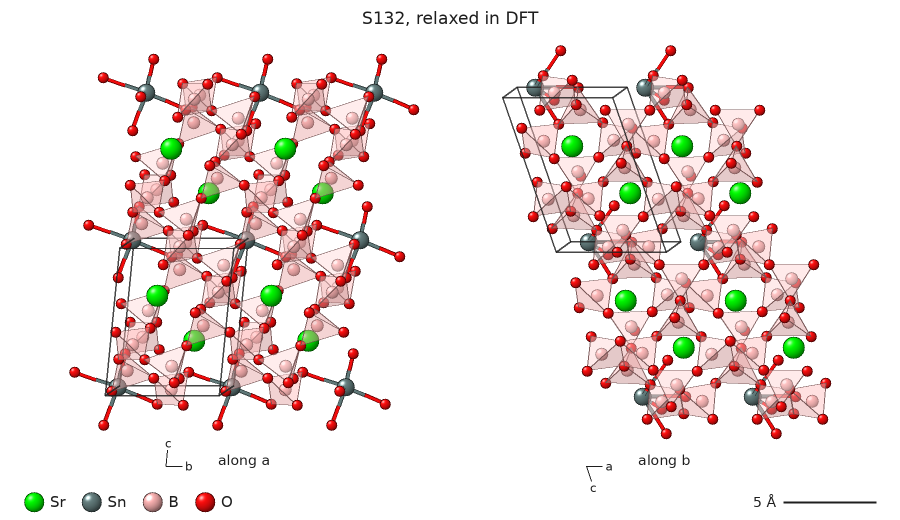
S132, relaxed in DFT, seen along a (left) and along b (right), with its conventional cell outlined. Polyhedra are drawn round B, and the bonds of Sr are left out.

Volume 8.69 Å³/atom. Energy +39.0 meV/atom above DFT's lowest, where the learned potential had +39.0 above its own lowest of these.
On the final k-mesh, 4×4×3, the largest force is 0.033 eV/Å.
The gap is 5.21 eV, and the smallest direct one 5.51 eV.
The valence top lies at k = (0.500, 0.000, 0.333) in the calculated cell's axes, and is 68% O p and 27% Sn s. Its inverse masses along x, y and z are 0.71, 0.20 and 0.00 per electron mass.
The conduction bottom lies at k = (0.000, 0.000, 0.333) in the calculated cell's axes, and is 69% Sn p, 15% O p and 8% O s. Its inverse masses along x, y and z are 0.94, 0.32 and 0.25 per electron mass.
The relaxation and the bands in r²SCAN+rVV10 took 881 s on 16 CPU cores (AMD EPYC).
In our DFT code, on that code's own k-mesh, r²SCAN without rVV10 gives a gap of 5.29 eV and the hybrid with 30.4% exact exchange 7.54 eV. That share is 1/ε∞, with ε∞ = 3.29 from r²SCAN's linear response for F1-SQS, since this one's own ε∞ wasn't calculated. Adding the shift gives 7.46 eV.
The density of states per eV and atom, smeared by 0.1 eV, against the energy in eV from the valence top. An orbital's share counts only what lies in the atoms' spheres. Energies with no states are left out. Columns: total, B p, O p, Sr d, Sn p.
-8.0: 0.33 0.06 0.19 0.00 0.00
-7.8: 0.27 0.06 0.15 0.00 0.00
-7.6: 0.21 0.04 0.12 0.00 0.00
-7.4: 0.28 0.06 0.16 0.00 0.00
-7.2: 0.32 0.07 0.19 0.00 0.00
-7.0: 0.37 0.07 0.21 0.00 0.00
-6.8: 0.51 0.10 0.30 0.00 0.00
-6.6: 0.55 0.11 0.33 0.00 0.00
-6.4: 0.36 0.07 0.22 0.00 0.00
-6.2: 0.24 0.05 0.15 0.00 0.00
-6.0: 0.21 0.03 0.12 0.00 0.00
-5.8: 0.18 0.02 0.10 0.00 0.00
-5.6: 0.15 0.02 0.09 0.00 0.00
-5.4: 0.28 0.04 0.17 0.00 0.00
-5.2: 0.42 0.05 0.26 0.00 0.00
-5.0: 0.34 0.03 0.20 0.00 0.00
-4.8: 0.29 0.02 0.17 0.00 0.00
-4.6: 0.23 0.02 0.14 0.00 0.00
-4.4: 0.22 0.02 0.14 0.00 0.00
-4.2: 0.28 0.02 0.17 0.00 0.00
-4.0: 0.35 0.02 0.22 0.00 0.00
-3.8: 0.42 0.02 0.27 0.00 0.00
-3.6: 0.45 0.02 0.30 0.00 0.00
-3.4: 0.44 0.02 0.30 0.00 0.00
-3.2: 0.50 0.02 0.34 0.00 0.00
-3.0: 0.47 0.02 0.32 0.00 0.00
-2.8: 0.59 0.02 0.42 0.00 0.00
-2.6: 0.71 0.03 0.51 0.00 0.00
-2.4: 0.63 0.02 0.46 0.00 0.00
-2.2: 0.72 0.02 0.53 0.00 0.00
-2.0: 0.66 0.02 0.50 0.00 0.00
-1.8: 0.61 0.01 0.47 0.00 0.00
-1.6: 0.51 0.01 0.39 0.00 0.00
-1.4: 0.57 0.01 0.44 0.00 0.00
-1.2: 0.48 0.01 0.38 0.00 0.00
-1.0: 0.23 0.00 0.18 0.00 0.00
-0.8: 0.05 0.00 0.04 0.00 0.00
-0.6: 0.02 0.00 0.01 0.00 0.00
-0.4: 0.07 0.00 0.03 0.00 0.00
-0.2: 0.11 0.00 0.06 0.00 0.00
0.0: 0.06 0.00 0.03 0.00 0.00
5.2: 0.04 0.00 0.00 0.00 0.02
5.4: 0.14 0.00 0.02 0.00 0.06
5.6: 0.29 0.00 0.04 0.00 0.13
5.8: 0.11 0.00 0.01 0.00 0.05
6.0: 0.04 0.00 0.00 0.00 0.02
6.2: 0.05 0.00 0.01 0.00 0.02
6.4: 0.09 0.00 0.01 0.00 0.03
6.6: 0.04 0.00 0.00 0.01 0.01
6.8: 0.08 0.00 0.01 0.02 0.02
7.0: 0.11 0.00 0.01 0.05 0.01
7.2: 0.17 0.01 0.01 0.09 0.00
7.4: 0.18 0.00 0.01 0.10 0.00
7.6: 0.24 0.01 0.01 0.14 0.00
7.8: 0.25 0.01 0.01 0.13 0.00
8.0: 0.24 0.01 0.01 0.12 0.00
8.2: 0.36 0.02 0.02 0.16 0.00
8.4: 0.39 0.03 0.02 0.16 0.00
8.6: 0.30 0.04 0.02 0.11 0.00
8.8: 0.32 0.04 0.03 0.10 0.00
9.0: 0.33 0.04 0.03 0.13 0.00
9.2: 0.35 0.04 0.03 0.13 0.00
9.4: 0.26 0.04 0.02 0.08 0.00
9.6: 0.28 0.05 0.03 0.06 0.00
9.8: 0.18 0.03 0.02 0.03 0.00
10.0: 0.21 0.03 0.02 0.02 0.00
10.2: 0.27 0.05 0.03 0.02 0.00
10.4: 0.36 0.09 0.04 0.02 0.00
10.6: 0.36 0.09 0.04 0.02 0.00
10.8: 0.39 0.10 0.04 0.02 0.00
11.0: 0.43 0.11 0.05 0.02 0.00
11.2: 0.46 0.11 0.05 0.02 0.00
11.4: 0.40 0.10 0.05 0.02 0.00
11.6: 0.41 0.10 0.06 0.01 0.00
11.8: 0.44 0.10 0.06 0.01 0.00
12.0: 0.42 0.10 0.06 0.02 0.00
12.2: 0.39 0.09 0.06 0.01 0.00
12.4: 0.38 0.09 0.06 0.01 0.00
12.6: 0.39 0.09 0.06 0.01 0.00
12.8: 0.36 0.09 0.06 0.01 0.00

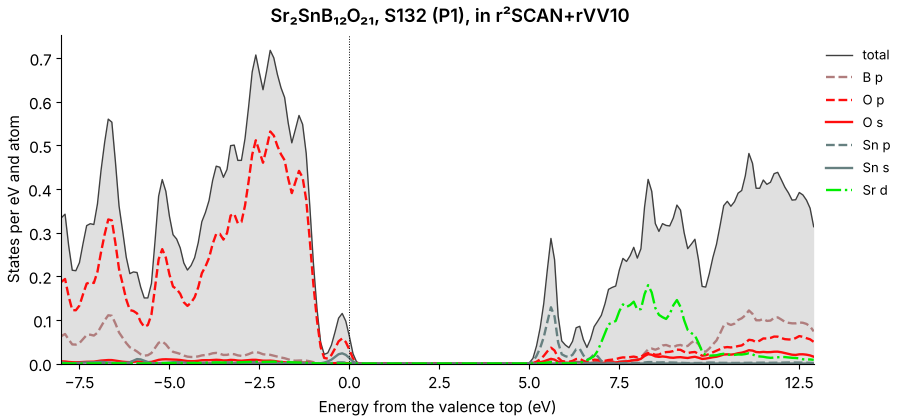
Density of states of S132, smeared by 0.1 eV. The gap on the k-mesh is 5.21 eV. The valence top has most weight on O p, and the conduction bottom on Sn p. No bands along a path were calculated for this cell of 36 atoms.

S5, an ordered state, has 36 atoms in the cell that was calculated.
Its relaxation, from the learned potential's structure, with the volume in Å³/atom, the pressure in GPa, the largest force in eV/Å and the energy in meV/atom above the last step's:
9.862 +0.89 0.179 +0.37
9.668 +2.36 0.195 +1.27
9.863 -0.05 0.033 0.00
Relaxed:
P1; a 6.497, b 6.583, c 9.570, α 94.9, β 90.5, γ 119.3
Sr 0.959 0.527 0.503
Sr 0.542 0.091 0.836
Sn 0.473 0.640 0.193
B 0.884 0.772 0.823
B 0.034 0.744 0.157
B 0.109 0.146 0.183
B 0.145 0.214 0.839
B 0.852 0.021 0.557
B 0.289 0.196 0.515
B 0.497 0.978 0.456
B 0.863 0.378 0.144
B 0.435 0.612 0.805
B 0.512 0.635 0.545
B 0.048 0.531 0.893
B 0.467 0.093 0.215
O 0.336 0.226 0.235
O 0.601 0.104 0.340
O 0.390 0.652 0.664
O 0.894 0.567 0.251
O 0.635 0.186 0.105
O 0.375 0.367 0.819
O 0.286 0.846 0.178
O 0.904 0.575 0.788
O 0.980 0.280 0.859
O 0.428 0.720 0.427
O 0.489 0.404 0.513
O 0.782 0.792 0.558
O 0.684 0.777 0.849
O 0.296 0.677 0.898
O 0.950 0.549 0.030
O 0.287 0.987 0.504
O 0.688 0.094 0.574
O 0.057 0.324 0.175
O 0.097 0.984 0.833
O 0.077 0.195 0.535
O 0.961 0.916 0.143
Sr has 9 or 10 O at 2.48–2.97 Å; Sn has 4 O at 2.23–2.49 Å; B has 3 or 4 O at 1.34–1.56 Å.
By those neighbours, the Sr polyhedra share corners and edges with one another and form chains; no two Sn share an anion; the B polyhedra share corners and edges with one another and form a three-dimensional network. All the bonds between cations and anions together form a three-dimensional network.

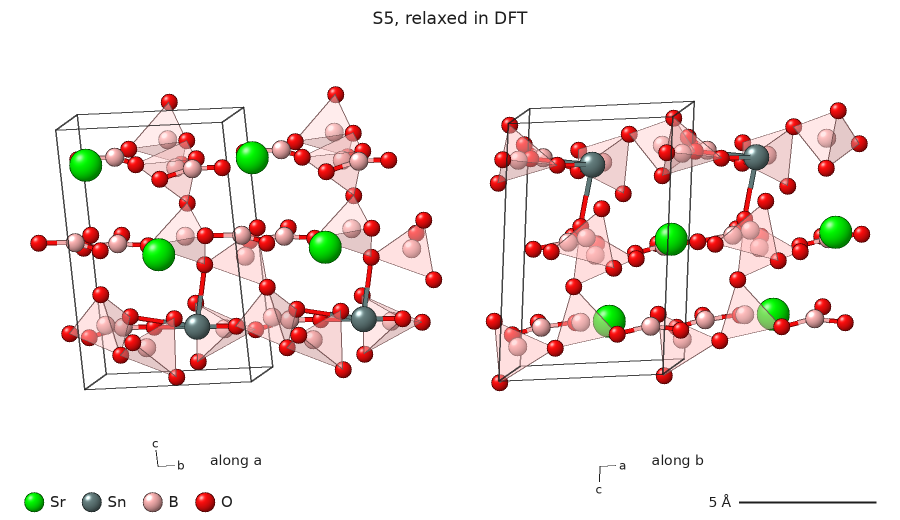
S5, relaxed in DFT, seen along a (left) and along b (right), with its conventional cell outlined. Polyhedra are drawn round B where four to nine neighbours enclose it, and the bonds of Sr are left out.

Volume 9.86 Å³/atom. Energy +27.6 meV/atom above DFT's lowest, where the learned potential had +27.9 above its own lowest of these.
On the final k-mesh, 4×4×3, the largest force is 0.036 eV/Å.
The gap is 4.55 eV, and the smallest direct one 4.66 eV.
The valence top lies at k = (0.500, 0.500, 0.333) in the calculated cell's axes, and is 63% O p, 26% Sn s and 6% Sn p. Its inverse masses along x, y and z are 0.59, 0.26 and 0.14 per electron mass.
The conduction bottom lies at k = (0.000, 0.500, 0.000) in the calculated cell's axes, and is 60% Sn p, 24% O p and 8% O s. Its inverse masses along x, y and z are 0.60, 0.45 and 0.13 per electron mass.
The relaxation and the bands in r²SCAN+rVV10 took 1438 s on 16 CPU cores (AMD EPYC).
In our DFT code, on that code's own k-mesh, r²SCAN without rVV10 gives a gap of 4.68 eV and the hybrid with 30.4% exact exchange 6.84 eV. That share is 1/ε∞, with ε∞ = 3.29 from r²SCAN's linear response for F1-SQS, since this one's own ε∞ wasn't calculated. Adding the shift gives 6.71 eV.
The density of states per eV and atom, smeared by 0.1 eV, against the energy in eV from the valence top. An orbital's share counts only what lies in the atoms' spheres. Energies with no states are left out. Columns: total, B p, O p, Sr d, Sn p.
-8.0: 0.36 0.07 0.20 0.00 0.00
-7.8: 0.31 0.07 0.18 0.00 0.00
-7.6: 0.23 0.05 0.13 0.00 0.00
-7.4: 0.27 0.05 0.15 0.00 0.00
-7.2: 0.35 0.07 0.20 0.00 0.00
-7.0: 0.39 0.07 0.22 0.00 0.00
-6.8: 0.41 0.07 0.23 0.00 0.00
-6.6: 0.35 0.06 0.20 0.00 0.00
-6.4: 0.37 0.06 0.21 0.00 0.00
-6.2: 0.40 0.06 0.23 0.00 0.00
-6.0: 0.43 0.07 0.25 0.00 0.00
-5.8: 0.36 0.05 0.21 0.00 0.00
-5.6: 0.18 0.03 0.11 0.00 0.00
-5.4: 0.23 0.02 0.13 0.00 0.00
-5.2: 0.28 0.03 0.16 0.00 0.00
-5.0: 0.28 0.03 0.16 0.00 0.00
-4.8: 0.31 0.03 0.18 0.00 0.00
-4.6: 0.32 0.03 0.20 0.00 0.00
-4.4: 0.34 0.03 0.21 0.00 0.00
-4.2: 0.37 0.03 0.24 0.00 0.00
-4.0: 0.41 0.03 0.27 0.00 0.00
-3.8: 0.49 0.03 0.33 0.00 0.00
-3.6: 0.60 0.04 0.40 0.00 0.00
-3.4: 0.63 0.04 0.43 0.00 0.00
-3.2: 0.58 0.03 0.40 0.00 0.00
-3.0: 0.62 0.03 0.44 0.00 0.00
-2.8: 0.57 0.03 0.41 0.00 0.00
-2.6: 0.59 0.02 0.43 0.00 0.00
-2.4: 0.65 0.02 0.48 0.00 0.00
-2.2: 0.68 0.02 0.51 0.00 0.00
-2.0: 0.56 0.01 0.42 0.00 0.00
-1.8: 0.50 0.01 0.38 0.00 0.00
-1.6: 0.41 0.01 0.31 0.00 0.00
-1.4: 0.41 0.01 0.31 0.00 0.00
-1.2: 0.40 0.00 0.31 0.00 0.00
-1.0: 0.23 0.00 0.18 0.00 0.00
-0.8: 0.04 0.00 0.03 0.00 0.00
-0.6: 0.01 0.00 0.00 0.00 0.00
-0.4: 0.07 0.00 0.03 0.00 0.00
-0.2: 0.12 0.00 0.06 0.00 0.01
0.0: 0.08 0.00 0.04 0.00 0.00
4.4: 0.01 0.00 0.00 0.00 0.00
4.6: 0.12 0.00 0.02 0.00 0.04
4.8: 0.14 0.00 0.02 0.00 0.05
5.0: 0.01 0.00 0.00 0.00 0.00
5.2: 0.01 0.00 0.00 0.00 0.00
5.4: 0.11 0.00 0.01 0.00 0.04
5.6: 0.17 0.02 0.02 0.00 0.04
5.8: 0.22 0.06 0.03 0.01 0.02
6.0: 0.22 0.05 0.03 0.01 0.02
6.2: 0.19 0.04 0.03 0.01 0.02
6.4: 0.17 0.02 0.03 0.00 0.04
6.6: 0.15 0.01 0.02 0.01 0.02
6.8: 0.18 0.02 0.03 0.02 0.01
7.0: 0.29 0.04 0.03 0.07 0.01
7.2: 0.25 0.03 0.03 0.06 0.01
7.4: 0.37 0.05 0.04 0.10 0.01
7.6: 0.31 0.04 0.04 0.09 0.00
7.8: 0.26 0.03 0.03 0.08 0.00
8.0: 0.27 0.03 0.02 0.09 0.00
8.2: 0.27 0.02 0.02 0.10 0.00
8.4: 0.36 0.03 0.03 0.14 0.00
8.6: 0.33 0.02 0.02 0.14 0.00
8.8: 0.33 0.02 0.02 0.15 0.00
9.0: 0.32 0.02 0.02 0.14 0.00
9.2: 0.28 0.02 0.02 0.12 0.00
9.4: 0.20 0.02 0.02 0.06 0.00
9.6: 0.19 0.02 0.02 0.04 0.00
9.8: 0.25 0.03 0.02 0.05 0.00
10.0: 0.22 0.03 0.02 0.04 0.00
10.2: 0.26 0.03 0.02 0.04 0.00
10.4: 0.28 0.04 0.03 0.03 0.00
10.6: 0.22 0.04 0.02 0.02 0.00
10.8: 0.31 0.05 0.03 0.03 0.00
11.0: 0.39 0.07 0.04 0.03 0.00
11.2: 0.39 0.07 0.04 0.03 0.00
11.4: 0.38 0.07 0.04 0.03 0.00
11.6: 0.39 0.07 0.04 0.02 0.00
11.8: 0.32 0.06 0.04 0.02 0.00
12.0: 0.39 0.07 0.05 0.02 0.00
12.2: 0.42 0.08 0.05 0.02 0.00
12.4: 0.39 0.08 0.05 0.02 0.00
12.6: 0.28 0.05 0.04 0.01 0.00

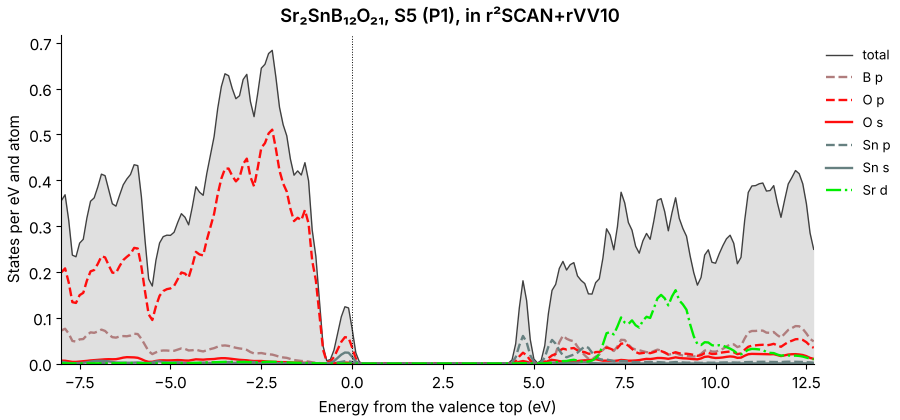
Density of states of S5, smeared by 0.1 eV. The gap on the k-mesh is 4.55 eV. The valence top has most weight on O p, and the conduction bottom on Sn p. No bands along a path were calculated for this cell of 36 atoms.
